# Inelastic neutron scattering: Ga2Ir3Pb3O12, polymorph S4

The nominal charges in Ga2Ir3Pb3O12 are Ga +3, Ir +4, Pb +2 and O -2.

The phonons here are calculated in the learned interatomic potential that was used for the structure search.

A neutron that creates a phonon loses that phonon's energy, so the scattering at each momentum transfer Q maps the spectrum. For one mode of angular frequency ω and eigenvector e, the strength is |Σ b·exp(−Q·U·Q/2)·(Q·e)/√m|²·(n + 1)·ħ/(2ω). Σ runs over the primitive cell's N atoms, b is the natural element's coherent scattering length in pymatgen's table, U the atom's mean square displacement, m its mass and n the mode's occupation. The dynamical matrix is taken at Q with the atoms' positions in its phases, so e already holds the phase factor through which the atoms interfere. S(Q, E) is the sum of the strengths in an energy bin, averaged over the directions of Q, and divided by N and by the bin's width. Modes under 0.1 THz are left out.

## Polymorph S4

The phonons are the learned potential's, from a supercell of 3360 atoms. In each of 40 shells of Q, 0.25 1/Å thick, 100 vectors were drawn at random. The table gives S(Q, E) in thousandths of fm² per meV and atom, averaged over ranges of Q in 1/Å. Empty rows are skipped. Below the optical modes the scattering comes from few of the vectors, and is the least sure. Warming fills the low modes, but its thermal factor also weakens every one-phonon line, so the warm spectrum can lie under the cold one at high energies.

| Energy (meV) | 20 K, Q 0 to 2 | 20 K, Q 2 to 4 | 20 K, Q 4 to 6 | 20 K, Q 6 to 8 | 20 K, Q 8 to 10 | 300 K, Q 2 to 10 |
| --- | --- | --- | --- | --- | --- | --- |
| 0.0 to 2.4 | 0.1 | 1.7 | 3.9 | 3.4 | 10.0 | 40.1 |
| 2.4 to 4.9 | 0.3 | 12.5 | 18.0 | 46.9 | 69.6 | 178.7 |
| 4.9 to 7.3 | 1.6 | 27.4 | 53.8 | 110.0 | 172.8 | 297.1 |
| 7.3 to 9.8 | 1.6 | 21.9 | 54.2 | 109.6 | 174.2 | 237.6 |
| 9.8 to 12.2 | 1.7 | 19.8 | 45.3 | 87.7 | 124.2 | 155.4 |
| 12.2 to 14.7 | 1.7 | 15.7 | 39.8 | 80.8 | 117.5 | 126.0 |
| 14.7 to 17.1 | 1.6 | 13.8 | 33.9 | 73.8 | 103.9 | 101.7 |
| 17.1 to 19.6 | 1.6 | 14.5 | 34.1 | 73.1 | 104.7 | 91.6 |
| 19.6 to 22.0 | 1.4 | 12.4 | 32.2 | 63.6 | 88.1 | 74.3 |
| 22.0 to 24.4 | 1.6 | 12.8 | 32.7 | 66.6 | 96.5 | 73.7 |
| 24.4 to 26.9 | 1.6 | 10.9 | 28.6 | 58.9 | 85.0 | 60.8 |
| 26.9 to 29.3 | 1.6 | 10.5 | 29.9 | 56.2 | 81.4 | 55.3 |
| 29.3 to 31.8 | 0.8 | 6.2 | 17.4 | 31.0 | 47.2 | 29.9 |
| 31.8 to 34.2 | 0.6 | 6.2 | 14.6 | 25.3 | 42.9 | 24.8 |
| 34.2 to 36.7 | 0.7 | 7.3 | 18.1 | 36.5 | 53.3 | 31.7 |
| 36.7 to 39.1 | 0.6 | 7.9 | 21.8 | 39.8 | 52.4 | 33.4 |
| 39.1 to 41.5 | 1.0 | 11.5 | 30.6 | 56.4 | 88.5 | 49.4 |
| 41.5 to 44.0 | 0.7 | 7.7 | 22.2 | 40.9 | 59.2 | 33.6 |
| 44.0 to 46.4 | 0.8 | 6.7 | 17.2 | 31.8 | 47.7 | 26.3 |
| 46.4 to 48.9 | 0.9 | 6.9 | 17.2 | 33.0 | 48.2 | 26.3 |
| 48.9 to 51.3 | 1.6 | 10.9 | 29.8 | 50.6 | 78.1 | 41.8 |
| 51.3 to 53.8 | 1.7 | 9.9 | 25.1 | 45.1 | 63.8 | 34.8 |
| 53.8 to 56.2 | 1.6 | 9.8 | 24.1 | 41.1 | 62.8 | 33.2 |
| 56.2 to 58.7 | 1.5 | 9.4 | 23.2 | 41.9 | 66.5 | 33.7 |
| 58.7 to 61.1 | 1.0 | 6.0 | 17.3 | 30.1 | 45.5 | 23.6 |
| 61.1 to 63.5 | 1.3 | 8.0 | 22.7 | 37.7 | 61.9 | 31.2 |
| 63.5 to 66.0 | 1.2 | 9.3 | 23.1 | 43.0 | 62.7 | 32.8 |
| 66.0 to 68.4 | 0.8 | 4.4 | 12.2 | 20.8 | 31.1 | 16.1 |
| 68.4 to 70.9 | 0.6 | 3.5 | 9.7 | 14.8 | 24.9 | 12.3 |
| 70.9 to 73.3 | 1.3 | 6.4 | 17.2 | 30.8 | 49.2 | 24.0 |
| 73.3 to 75.8 | 0.2 | 1.9 | 4.3 | 7.6 | 12.6 | 6.0 |
| 75.8 to 78.2 | 0.4 | 3.1 | 8.2 | 13.6 | 22.0 | 11.0 |
| 78.2 to 80.7 | 1.1 | 5.0 | 13.2 | 22.2 | 37.5 | 17.8 |
| 80.7 to 83.1 | 1.5 | 7.5 | 20.5 | 37.6 | 61.4 | 28.9 |
| 83.1 to 85.5 | 0.7 | 3.1 | 8.2 | 15.2 | 22.1 | 11.1 |
| 85.5 to 88.0 | 0.4 | 3.0 | 8.3 | 15.7 | 24.3 | 11.6 |
| 90.4 to 92.9 | 0.1 | 0.4 | 1.1 | 1.6 | 3.3 | 1.4 |
| 92.9 to 95.3 | 0.7 | 2.3 | 6.1 | 11.7 | 18.0 | 8.4 |

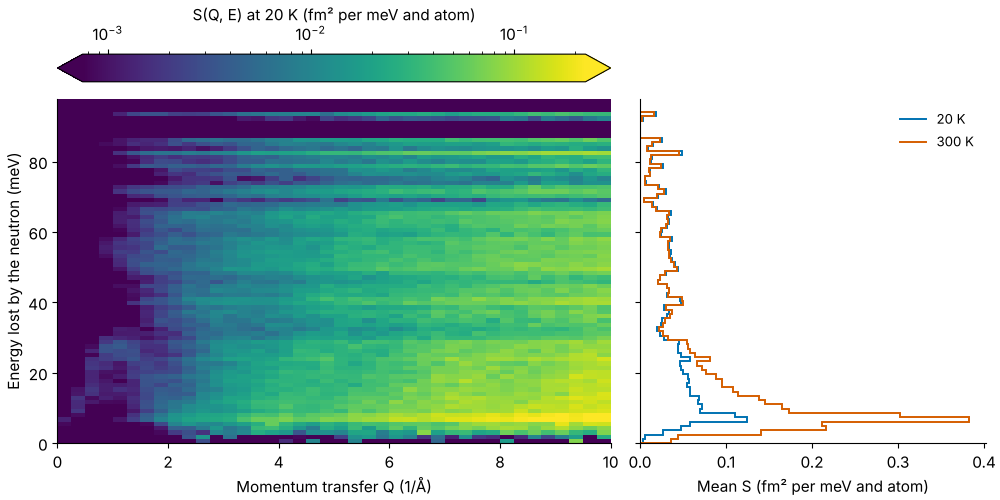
The coherent one-phonon scattering by a powder of S4 at 20 K (left, on a logarithmic scale), and its mean over Q from 2 to 10 1/Å at two temperatures (right). The speckle comes from sampling 100 vectors in each shell of Q.

These are the peaks of the mean spectrum at 20 K. A peak is a bin, 1.22 meV wide, that stands over three combined standard errors above the dip between it and any higher one. The search starts after the first bin that lies wholly above 0.1 THz, and at most the ten highest are listed.

| Energy (meV) | THz | S (fm² per meV and atom) | Standard error of S over ten batches of directions |
| --- | --- | --- | --- |
| 6.7 | 1.63 | 0.1238 | ±0.0037 |
| 23.8 | 5.76 | 0.0583 | ±0.0013 |
| 37.3 | 9.01 | 0.0335 | ±0.0008 |
| 39.7 | 9.60 | 0.0472 | ±0.0013 |
| 49.5 | 11.97 | 0.0440 | ±0.0007 |
| 58.0 | 14.04 | 0.0370 | ±0.0009 |
| 65.4 | 15.81 | 0.0362 | ±0.0011 |
| 71.5 | 17.29 | 0.0297 | ±0.0006 |
| 78.8 | 19.06 | 0.0266 | ±0.0007 |
| 82.5 | 19.95 | 0.0491 | ±0.0009 |

## Limits

The bars cover the sampling alone. Incoherent scattering, absorption, scattering by several phonons and the modes' widths are left out, as is which Q and E an instrument can reach. No separate long-range electric term is added to the phonons, so the splitting of longitudinal from transverse optical modes is missing at Γ and rough near it. Neutrons are strongly absorbed by natural Ir, and that absorption is left out. The potential has no spins, and magnetic scattering is left out.
